# The defects' optical transitions: Np5Ge4F28, polymorph S4

The nominal charges in Np5Ge4F28 are Np +4, Ge +2 and F -1.

Light moves an electron faster than the atoms can follow. So a defect absorbs at its level's distance from a band plus the energy by which its new charge then relaxes, and emits at that distance less the relaxation of its old one. Each of those relaxation energies needs one charge calculated with the atoms where the other charge had left them.

The supercell of 74 atoms, the settings of VASP's r²SCAN+rVV10+U, the formation energy and the crystal's chemical potentials are those of the native point defects. There the perfect cell's energy was −1333.8866 eV, and the band edges gave E_v = 1.534 eV and a gap of 2.53 eV. The host has a rearranged form that is 0.44 eV lower in this supercell. Any relaxed cell here may have gained up to that, which the error bars leave out.

In such a cell the atoms screen the old charge q′, and only the electrons screen the new one, q. A unit charge's images cost 0.7485 eV with the electronic permittivity (the mean over directions of the one that DFT gave for the dielectric response, with principal values of 2.63, 2.63 and 2.63) and 0.1564 eV with the static one, so the relaxed atoms hold a charge p = −q′(1 − 0.1564/0.7485). After Gake, Kumagai, Freysoldt and Oba, the correction is then the old charge's own, less 0.7485(q′ + p)², plus 0.7485(q + p)², less (q + p)C + (q − q′)C′. C is the constant by which the sudden change of potential at the far atoms differs from a point charge's, and C′ is the old charge's such constant, from its table. That point charge is put on the atom with the largest share of the orbital, if that is over a quarter, and otherwise on the defect. A transition's error bar has those two constants' scatter and the two states' change with k. Levels in the gap were taken with common defects first. The list needn't be complete, and some of its defects may be rare.

## The Np interstitial (+2/+1)

Among the native defects, the two relaxed states gave these values.

| State | E_defect − E_perfect (eV) | Far atoms' constant (V) | E_corr (eV) | E_f against the pure elements, at E_F = 0 (eV) |
|---|---|---|---|---|
| Np interstitial at +2 | −95.327 | −0.377 | 1.379 | −11.26 |
| Np interstitial at +1 | −92.396 | −0.399 | 0.555 | −10.68 |

At charge +2, with the atoms of charge +1, VASP ended with these iterations and levels, in eV.

```
       N       E                     dE             d eps       ncg     rms          rms(c)
DAV:   1    -0.142822298365E+04   -0.14282E+04   -0.91286E-04   760   0.106E-01    0.180E-02
DAV:   2    -0.142822301233E+04   -0.28672E-04   -0.24861E-04   696   0.607E-02    0.183E-02
DAV:   3    -0.142822302550E+04   -0.13175E-04   -0.10134E-04   652   0.387E-02
   1 F= -.14282230E+04 E0= -.14282230E+04  d E =-.730193E-11  mag=    -3.0000

  free  energy   TOTEN  =     -1428.22302550 eV
  energy  without entropy=    -1428.22302550  energy(sigma->0) =    -1428.22302550

 spin component 1
 k-point     1 :       0.2300    0.2700    0.2500
  band No.  band energies     occupation
    287       0.9530      1.00000
    288       1.0326      1.00000
    289       1.0965      1.00000
    290       1.2396      1.00000
    291       1.7319      1.00000
    292       2.1005      1.00000
    293       3.7962      0.00000
    294       3.9226      0.00000
    295       3.9417      0.00000
    296       4.0403      0.00000
    297       4.6006      0.00000
    298       4.6863      0.00000
 spin component 2
 k-point     1 :       0.2300    0.2700    0.2500
  band No.  band energies     occupation
    290       1.3189      1.00000
    291       1.3772      1.00000
    292       1.5103      1.00000
    293       1.5773      1.00000
    294       1.7326      1.00000
    295       2.0983      1.00000
    296       2.6541      0.00000
    297       2.7872      0.00000
    298       2.8612      0.00000
    299       3.4465      0.00000
    300       4.4012      0.00000
    301       4.4494      0.00000
```

This single point took 64 min of wall time on 16 CPU cores. Its potentials at the atoms were these, and are compared with those of the old charge's relaxed cell. Its atoms are F 1 to 56, Ge 57 to 64 and Np 65 to 75.

```
       1 -81.0234       2 -80.9290       3 -81.4995       4 -81.0272       5 -81.1453
       6 -81.5293       7 -80.8822       8 -80.3148       9 -81.6308      10 -80.3795
      11 -80.5066      12 -82.2402      13 -80.0428      14 -81.6832      15 -80.4257
      16 -80.8721      17 -81.8899      18 -81.0276      19 -80.5303      20 -81.2271
      21 -80.5091      22 -80.5843      23 -80.5870      24 -80.9850      25 -80.9748
      26 -81.8588      27 -81.0908      28 -80.7640      29 -81.0308      30 -81.4776
      31 -81.4721      32 -80.8083      33 -81.3262      34 -81.0490      35 -81.4321
      36 -80.2898      37 -80.7813      38 -80.7329      39 -80.6968      40 -80.4171
      41 -81.9368      42 -81.1601      43 -80.4304      44 -81.6837      45 -81.0743
      46 -81.8707      47 -81.0209      48 -80.2607      49 -80.8366      50 -80.1492
      51 -80.5262      52 -80.7538      53 -81.0976      54 -80.7889      55 -81.2918
      56 -81.6989      57 -36.8924      58 -37.4854      59 -37.4855      60 -37.6468
      61 -37.7536      62 -38.1365      63 -37.4521      64 -37.4860      65-112.1675
      66-112.3717      67-112.4150      68-111.6934      69-107.9787      70-112.2159
      71-112.1428      72-112.1362      73-114.2855      74-112.5549      75-108.4920
```

Here p = −0.791, and C = 0.131 V with a scatter of 0.249 V, so the correction is 0.555 − 0.7485 × (0.209)² + 0.7485 × (1.209)² − (1.209)(0.131) − (+1)(−0.399) = +1.857 eV. Charge +2 then relaxes by (−1428.2230 + (1.857)) − (−1429.2134 + (1.379)) = 1.47 eV.

At charge +1, with the atoms of charge +2, VASP ended with these iterations and levels, in eV.

```
       N       E                     dE             d eps       ncg     rms          rms(c)
DAV:   1    -0.142524434412E+04   -0.14252E+04   -0.58886E-04   664   0.105E-01    0.126E-02
DAV:   2    -0.142524437390E+04   -0.29783E-04   -0.26520E-04   688   0.644E-02    0.127E-02
DAV:   3    -0.142524438870E+04   -0.14800E-04   -0.12067E-04   688   0.444E-02
   1 F= -.14252444E+04 E0= -.14252444E+04  d E =-.908385E-54  mag=    -4.0000

  free  energy   TOTEN  =     -1425.24438870 eV
  energy  without entropy=    -1425.24438870  energy(sigma->0) =    -1425.24438870

 spin component 1
 k-point     1 :       0.2300    0.2700    0.2500
  band No.  band energies     occupation
    287       1.0496      1.00000
    288       1.1315      1.00000
    289       1.1984      1.00000
    290       1.2802      1.00000
    291       1.4332      1.00000
    292       1.6768      1.00000
    293       4.4390      0.00000
    294       4.4875      0.00000
    295       4.5204      0.00000
    296       4.5994      0.00000
    297       4.6548      0.00000
    298       4.7061      0.00000
 spin component 2
 k-point     1 :       0.2300    0.2700    0.2500
  band No.  band energies     occupation
    291       1.6510      1.00000
    292       1.7223      1.00000
    293       3.2082      1.00000
    294       3.2927      1.00000
    295       3.4579      1.00000
    296       3.5843      1.00000
    297       4.1884      0.00000
    298       4.2050      0.00000
    299       4.2916      0.00000
    300       4.3330      0.00000
    301       4.4146      0.00000
    302       4.5552      0.00000
```

This single point took 70 min of wall time on 16 CPU cores. Its potentials at the atoms were these, and are compared with those of the old charge's relaxed cell. Its atoms are F 1 to 56, Ge 57 to 64 and Np 65 to 75.

```
       1 -80.6353       2 -81.5560       3 -82.0270       4 -80.5835       5 -81.6811
       6 -81.2141       7 -81.4991       8 -80.7045       9 -80.4290      10 -79.4490
      11 -80.9722      12 -82.2015      13 -80.6666      14 -80.9003      15 -80.9051
      16 -81.3544      17 -81.1737      18 -81.6877      19 -80.8596      20 -80.3247
      21 -81.2078      22 -80.9752      23 -81.1382      24 -79.9663      25 -81.3931
      26 -80.8001      27 -81.6717      28 -81.4438      29 -81.1202      30 -81.5080
      31 -81.4692      32 -80.9495      33 -81.3105      34 -81.8022      35 -79.0663
      36 -80.4920      37 -80.9888      38 -81.1615      39 -79.4595      40 -81.0902
      41 -81.3086      42 -81.6577      43 -80.1508      44 -80.2867      45 -81.2664
      46 -81.0902      47 -81.2758      48 -80.6681      49 -79.8933      50 -81.0073
      51 -80.4719      52 -81.6045      53 -80.4182      54 -81.5684      55 -81.3272
      56 -81.6737      57 -37.6233      58 -38.1934      59 -37.9769      60 -37.6758
      61 -37.7239      62 -37.9432      63 -37.6266      64 -37.8592      65-112.5537
      66-112.4125      67-106.0371      68-112.2677      69-112.6382      70-112.2536
      71-112.2119      72-112.7660      73-107.8788      74-112.2986      75-108.2893
```

Here p = −1.582, and C = −0.026 V with a scatter of 0.044 V, so the correction is 1.379 − 0.7485 × (0.418)² + 0.7485 × (−0.582)² − (−0.582)(−0.026) − (−1)(−0.377) = +1.110 eV. Charge +1 then relaxes by (−1425.2444 + (1.110)) − (−1426.2823 + (0.555)) = 1.59 eV.

The level is the difference of the two formation energies, −10.68 − (−11.26) = 0.57 eV above the valence band. Between the two relaxed structures the atoms move by ΔQ = √(Σ m Δr²) = 9.79 amu^½ Å, and the furthest by 0.51 Å. At charge +2 the host's Np at 3.8 Å is reduced. At charge +1 the host's Np at 3.6 and 3.8 Å are reduced. ΔQ counts only the supercell's atoms, so the frequency takes the relaxation energies E′ before any correction, 0.990 eV at charge +2 and 1.038 eV at +1. Taking that one coordinate as harmonic, ħω = ħ√(2E′)/ΔQ is then 9.3 and 9.5 meV. The Huang–Rhys factors, the corrected energies over those, are 157.9 and 167.4. An emission band's width is √(8 ln 2) S_g ħω_g √(coth(ħω_e/2kT)/S_e), where g is the state that it ends in and e the one that it starts from.

| The carrier comes from or goes to the | Zero-phonon line (eV) | Absorption (eV) | Emission (eV) | Width at 300 K (eV) |
|---|---|---|---|---|
| conduction band | 2.53 − 0.57 = 1.96 | 1.96 + 1.47 = 3.43 ± 0.37 | 1.96 − 1.59 = 0.37 ± 0.22 | 0.71 |
| valence band | 0.57 | 0.57 + 1.59 = 2.17 ± 0.22 | 0.57 − 1.47 = −0.90 ± 0.37 (so no light) |  |

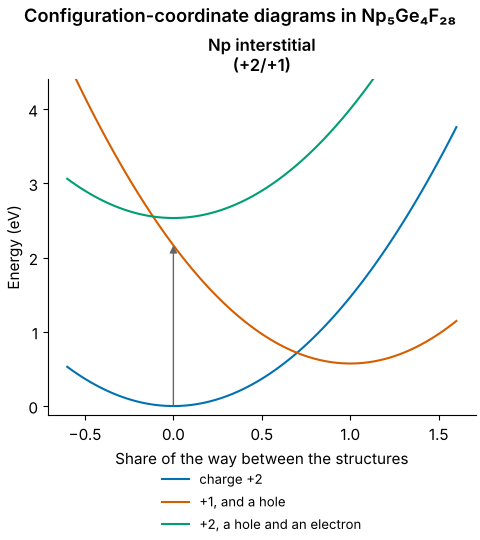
For one transition that has a band shape, each charge state's energy along the straight line between the two relaxed structures, drawn as a parabola through its two calculated points. The arrow up is absorption of an electron from the valence band into the defect, and any arrow down is emission as a hole is caught. The green curve is the blue one raised by the gap.

## Limits

Only two points fix each parabola, so a large change of structure is described roughly. No transition's strength was calculated, nor the rate at which it would pass without light, so these are where bands would lie and not how bright they would be. An absorption above the gap would be hidden by the crystal's own. The error bars leave out the cell's size and the functional.
